# The electronic properties of each polymorph of CsAlSnAs2

The nominal charges in CsAlSnAs2 are Cs +1, Al +3, Sn +2 and As -3. A search with a learned interatomic potential found its low states, of which a few were chosen to stand for the rest. The states were relaxed in DFT (VASP 6.6.1, r²SCAN+rVV10, PAW, a cutoff of 600 eV, no spin-orbit coupling and no U), keeping their symmetry. They were picked by the potential's energies, as the lowest states of the close polymorphs and of some unlike ones, with samples of the orderings, so some low states are left out. The relaxations used a coarser k-mesh than the final energies and bands. A structure is given by its space group, its conventional cell in Å and degrees, and one atom of each site, with its Wyckoff position and fractional coordinates. Wave vectors and meshes refer to the primitive cell that was calculated, which isn't always the one printed. An atom's neighbours are those within 1.2 times the distance of its nearest, with each distance scaled by the two atoms' covalent radii, and any within the sum of those radii.

The states, with their space group (at a looser tolerance than in the listed structures), their energy in meV per atom above the lowest in DFT and in the learned potential, their volume in Å³/atom, and their r²SCAN+rVV10 gap in eV:
F1-1 (one ordering of polymorph F1), C2/m: 0.0, 0.0, 30.43, 0.99 (1.51 in the hybrid)
F1-3 (an ordering of polymorph F1), P1: +3.0, +2.9, 30.45, 1.08 (1.60 in the hybrid)
F2-1 (one ordering of polymorph F2), P21/m: +5.2, +2.1, 30.76, 1.09 (1.59 in the hybrid)
F3-1 (one ordering of polymorph F3), P21/m: +6.1, +3.7, 30.53, 1.20 (1.70 in the hybrid)
F1-13 (an ordering of polymorph F1), P1: +6.5, +6.4, 30.51, 1.07 (1.59 in the hybrid)
F2-5 (an ordering of polymorph F2), P-1: +7.1, +3.6, 30.70, 1.08 (1.58 in the hybrid)
S49 (an ordered state), C2/m: +8.4, +7.2, 30.68, 1.21 (1.72 in the hybrid)
S53 (an ordered state), P2/m: +9.0, +7.9, 30.87, 1.08 (1.60 in the hybrid)
F3-2 (an ordering of polymorph F3), Pm: +9.7, +6.9, 30.38, 1.20 (1.71 in the hybrid)
F2-18 (an ordering of polymorph F2), P1: +9.7, +5.6, 30.66, 1.03 (1.53 in the hybrid)
F3-4 (an ordering of polymorph F3), P-1: +10.8, +9.1, 30.54, 1.21 (1.72 in the hybrid)
S168 (an ordered state), C2/m: +11.0, +17.8, 30.44, 0.84 (1.28 in the hybrid)
S57 (an ordered state), Pm: +11.6, +8.6, 30.57, 1.22 (1.71 in the hybrid)
S58 (an ordered state), Pm: +12.2, +8.7, 30.51, 1.02 (1.53 in the hybrid)
F1-39 (an ordering of polymorph F1), P1: +12.7, +10.8, 30.50, 1.05 (1.56 in the hybrid)
F2-38 (an ordering of polymorph F2), P1: +13.1, +8.2, 30.62, 0.91 (1.41 in the hybrid)
S63 (an ordered state), Cm: +13.4, +10.3, 31.05, 1.15 (1.65 in the hybrid)
S306 (an ordered state), C2/m: +15.4, +23.4, 30.43, 0.92 (1.42 in the hybrid)
F3-18 (an ordering of polymorph F3), P1: +16.9, +13.8, 30.47, 1.11 (1.61 in the hybrid)
S506 (an ordered state), Pnma: +22.6, +30.3, 30.35, 1.05 (1.54 in the hybrid)
S251 (an ordered state), Cm: +26.3, +21.4, 30.40, 1.12 (1.65 in the hybrid)
F1-SQS (a special quasirandom structure of polymorph F1), P1: +44.4, +41.3, 30.56, 0.58 (1.10 in the hybrid)
The hybrid's share of exact exchange is 1/ε∞. For S49, S57, S168, S251, F1-13, F1-3, F1-39, S306, F2-1, F2-18, F2-5, F2-38, S506, F3-1, F3-4, F3-18, F3-2, S53, S58 and S63 it was taken from another low structure's ε∞. Any other ordering takes its framework's.

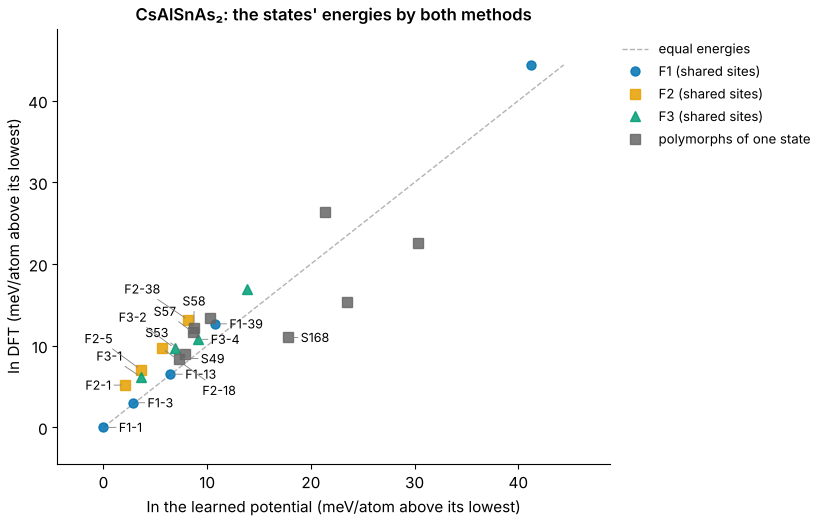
The static energies of the 22 states relaxed in r²SCAN+rVV10 against the learned potential's, by polymorph. Both put F1-1 lowest. After a common shift the two differ by 3.7 meV/atom, as a root mean square.

## Each polymorph's properties

Each polymorph has its own properties, averaged over its own orderings and no others. An ordering's share is the potential's, for all the orderings that it stands for, times the Boltzmann factor of what DFT changes in the energy of its cell. Where one ordering's DFT energy is rough, its polymorph keeps the potential's shares, and DFT moves no weight. An error of 1 meV per atom in a large cell is several kT, so DFT's shares can fall on one ordering by chance, and the average under the potential's own shares follows in brackets. The spread is that over the orderings. The polymorphs' properties are for static structures, with no thermal expansion and no shift of the gap by vibrations.

Polymorph F1 at 100 K: F1-1 100%. That is 1.0 effective orderings, and DFT moved under 0.05% of the weight.
volume: 30.43 Å³/atom, spread 0.00 (30.43)
r²SCAN+rVV10 gap: 0.992 eV, spread 0.001 (0.992)
r²SCAN+rVV10 direct gap: 1.126 eV
gap in the hybrid: 1.509 eV, spread 0.001 (1.509)
mean inverse hole mass: 1.96 per electron mass, spread 0.00 (1.96)
mean inverse electron mass: 3.93 per electron mass, spread 0.00 (3.93)
framework's ε∞: 8.02

Polymorph F1 at 200 K: F1-1 97%, F1-3 3.0%. That is 1.1 effective orderings, and DFT moved 1.0% of the weight.
volume: 30.43 Å³/atom, spread 0.00 (30.43)
r²SCAN+rVV10 gap: 0.994 eV, spread 0.015 (0.995)
r²SCAN+rVV10 direct gap: 1.126 eV, spread 0.000 (1.126)
gap in the hybrid: 1.512 eV, spread 0.015 (1.512)
mean inverse hole mass: 1.95 per electron mass, spread 0.01 (1.95)
mean inverse electron mass: 3.92 per electron mass, spread 0.06 (3.91)
framework's ε∞: 8.02

Polymorph F1 at 300 K: F1-1 84%, F1-3 16%. That is 1.4 effective orderings, and DFT moved 2.9% of the weight.
volume: 30.44 Å³/atom, spread 0.01 (30.44)
r²SCAN+rVV10 gap: 1.006 eV, spread 0.033 (1.009)
r²SCAN+rVV10 direct gap: 1.125 eV, spread 0.002 (1.125)
gap in the hybrid: 1.523 eV, spread 0.033 (1.526)
mean inverse hole mass: 1.94 per electron mass, spread 0.03 (1.94)
mean inverse electron mass: 3.87 per electron mass, spread 0.12 (3.87)
framework's ε∞: 8.02, over 84% of the weight

Polymorph F1 at 450 K: F1-1 56%, F1-3 37%, F1-13 7.1%. That is 2.2 effective orderings, and DFT moved 3.3% of the weight.
volume: 30.44 Å³/atom, spread 0.02 (30.44)
r²SCAN+rVV10 gap: 1.030 eV, spread 0.044 (1.033)
r²SCAN+rVV10 direct gap: 1.124 eV, spread 0.005 (1.124)
gap in the hybrid: 1.548 eV, spread 0.044 (1.550)
mean inverse hole mass: 1.91 per electron mass, spread 0.06 (1.91)
mean inverse electron mass: 3.79 per electron mass, spread 0.15 (3.78)
framework's ε∞: 8.02, over 56% of the weight

Polymorph F1 at 600 K: F1-3 45%, F1-1 35%, F1-13 19%. That is 2.7 effective orderings, and DFT moved 2.4% of the weight.
volume: 30.45 Å³/atom, spread 0.03 (30.46)
r²SCAN+rVV10 gap: 1.048 eV, spread 0.042 (1.050)
r²SCAN+rVV10 direct gap: 1.121 eV, spread 0.009 (1.121)
gap in the hybrid: 1.565 eV, spread 0.042 (1.567)
mean inverse hole mass: 1.88 per electron mass, spread 0.07 (1.88)
mean inverse electron mass: 3.74 per electron mass, spread 0.15 (3.72)
framework's ε∞: 8.02, over 35% of the weight

Polymorph F1 at 750 K: F1-3 45%, F1-13 31%, F1-1 23%. That is 2.9 effective orderings, and DFT moved 2.0% of the weight.
volume: 30.46 Å³/atom, spread 0.03 (30.46)
r²SCAN+rVV10 gap: 1.057 eV, spread 0.036 (1.058)
r²SCAN+rVV10 direct gap: 1.118 eV, spread 0.011 (1.117)
gap in the hybrid: 1.574 eV, spread 0.036 (1.575)
mean inverse hole mass: 1.86 per electron mass, spread 0.08 (1.85)
mean inverse electron mass: 3.70 per electron mass, spread 0.15 (3.69)
framework's ε∞: 8.02, over 23% of the weight

Polymorph F1 at 900 K: F1-3 41%, F1-13 40%, F1-1 16%, F1-39 2.4%. That is 2.8 effective orderings, and DFT moved 3.5% of the weight.
volume: 30.47 Å³/atom, spread 0.03 (30.47)
r²SCAN+rVV10 gap: 1.062 eV, spread 0.032 (1.062)
r²SCAN+rVV10 direct gap: 1.115 eV, spread 0.014 (1.113)
gap in the hybrid: 1.579 eV, spread 0.031 (1.579)
mean inverse hole mass: 1.84 per electron mass, spread 0.08 (1.83)
mean inverse electron mass: 3.68 per electron mass, spread 0.16 (3.65)
framework's ε∞: 8.02, over 16% of the weight

Polymorph F1 at 1050 K: F1-13 46%, F1-3 37%, F1-1 12%, F1-39 4.7%. That is 2.7 effective orderings, and DFT moved 5.1% of the weight.
volume: 30.48 Å³/atom, spread 0.03 (30.48)
r²SCAN+rVV10 gap: 1.065 eV, spread 0.028 (1.065)
r²SCAN+rVV10 direct gap: 1.112 eV, spread 0.017 (1.109)
gap in the hybrid: 1.581 eV, spread 0.028 (1.581)
mean inverse hole mass: 1.82 per electron mass, spread 0.09 (1.81)
mean inverse electron mass: 3.66 per electron mass, spread 0.18 (3.62)
framework's ε∞: 8.02, over 12% of the weight

Polymorph F1 at 1200 K: F1-13 50%, F1-3 33%, F1-1 9.0%, F1-39 7.6%. That is 2.7 effective orderings, and DFT moved 6.6% of the weight.
volume: 30.48 Å³/atom, spread 0.03 (30.48)
r²SCAN+rVV10 gap: 1.066 eV, spread 0.025 (1.065)
r²SCAN+rVV10 direct gap: 1.109 eV, spread 0.019 (1.105)
gap in the hybrid: 1.582 eV, spread 0.025 (1.581)
mean inverse hole mass: 1.80 per electron mass, spread 0.09 (1.79)
mean inverse electron mass: 3.63 per electron mass, spread 0.21 (3.58)
framework's ε∞: 8.02, over 9.0% of the weight

Polymorph F1 at 1500 K: F1-13 52%, F1-3 27%, F1-39 15%, F1-1 5.8%. That is 2.7 effective orderings, and DFT moved 8.6% of the weight.
volume: 30.48 Å³/atom, spread 0.03 (30.49)
r²SCAN+rVV10 gap: 1.066 eV, spread 0.021 (1.065)
r²SCAN+rVV10 direct gap: 1.103 eV, spread 0.024 (1.098)
gap in the hybrid: 1.582 eV, spread 0.021 (1.581)
mean inverse hole mass: 1.78 per electron mass, spread 0.10 (1.76)
mean inverse electron mass: 3.57 per electron mass, spread 0.27 (3.51)
framework's ε∞: 8.02, over 5.8% of the weight

Polymorph F1 at 1800 K: F1-13 50%, F1-39 25%, F1-3 21%, F1-1 3.9%. That is 2.8 effective orderings, and DFT moved 10% of the weight.
volume: 30.49 Å³/atom, spread 0.02 (30.49)
r²SCAN+rVV10 gap: 1.065 eV, spread 0.019 (1.063)
r²SCAN+rVV10 direct gap: 1.097 eV, spread 0.028 (1.091)
gap in the hybrid: 1.581 eV, spread 0.019 (1.579)
mean inverse hole mass: 1.75 per electron mass, spread 0.11 (1.73)
mean inverse electron mass: 3.50 per electron mass, spread 0.32 (3.43)
framework's ε∞: 8.02, over 3.9% of the weight

Polymorph F2 at 100 K: F2-1 99%. That is 1.0 effective orderings, and DFT moved 3.0% of the weight.
volume: 30.76 Å³/atom, spread 0.00 (30.75)
r²SCAN+rVV10 gap: 1.093 eV, spread 0.001 (1.092)
r²SCAN+rVV10 direct gap: 1.093 eV, spread 0.001 (1.092)
gap in the hybrid: 1.590 eV, spread 0.001 (1.590)
mean inverse hole mass: 2.25 per electron mass, spread 0.02 (2.24)
mean inverse electron mass: 3.70 per electron mass, spread 0.01 (3.71)

Polymorph F2 at 200 K: F2-1 78%, F2-5 22%. That is 1.5 effective orderings, and DFT moved 22% of the weight.
volume: 30.74 Å³/atom, spread 0.02 (30.73)
r²SCAN+rVV10 gap: 1.089 eV, spread 0.007 (1.085)
r²SCAN+rVV10 direct gap: 1.089 eV, spread 0.007 (1.085)
gap in the hybrid: 1.587 eV, spread 0.006 (1.584)
mean inverse hole mass: 2.18 per electron mass, spread 0.14 (2.10)
mean inverse electron mass: 3.73 per electron mass, spread 0.06 (3.76)

Polymorph F2 at 300 K: F2-5 52%, F2-1 44%, F2-18 4.2%. That is 2.2 effective orderings, and DFT moved 17% of the weight.
volume: 30.72 Å³/atom, spread 0.03 (30.71)
r²SCAN+rVV10 gap: 1.082 eV, spread 0.014 (1.075)
r²SCAN+rVV10 direct gap: 1.082 eV, spread 0.014 (1.075)
gap in the hybrid: 1.582 eV, spread 0.012 (1.575)
mean inverse hole mass: 2.05 per electron mass, spread 0.18 (1.97)
mean inverse electron mass: 3.77 per electron mass, spread 0.07 (3.78)

Polymorph F2 at 450 K: F2-5 64%, F2-1 19%, F2-18 17%. That is 2.1 effective orderings, and DFT moved 13% of the weight.
volume: 30.70 Å³/atom, spread 0.03 (30.69)
r²SCAN+rVV10 gap: 1.071 eV, spread 0.025 (1.061)
r²SCAN+rVV10 direct gap: 1.071 eV, spread 0.025 (1.061)
gap in the hybrid: 1.572 eV, spread 0.023 (1.563)
mean inverse hole mass: 1.94 per electron mass, spread 0.18 (1.88)
mean inverse electron mass: 3.78 per electron mass, spread 0.08 (3.77)

Polymorph F2 at 600 K: F2-5 59%, F2-18 28%, F2-1 10%, F2-38 2.3%. That is 2.3 effective orderings, and DFT moved 13% of the weight.
volume: 30.69 Å³/atom, spread 0.03 (30.68)
r²SCAN+rVV10 gap: 1.061 eV, spread 0.033 (1.049)
r²SCAN+rVV10 direct gap: 1.061 eV, spread 0.033 (1.049)
gap in the hybrid: 1.563 eV, spread 0.032 (1.552)
mean inverse hole mass: 1.87 per electron mass, spread 0.17 (1.82)
mean inverse electron mass: 3.77 per electron mass, spread 0.09 (3.76)

Polymorph F2 at 750 K: F2-5 53%, F2-18 36%, F2-1 6.6%, F2-38 4.8%. That is 2.4 effective orderings, and DFT moved 12% of the weight.
volume: 30.69 Å³/atom, spread 0.03 (30.68)
r²SCAN+rVV10 gap: 1.052 eV, spread 0.040 (1.040)
r²SCAN+rVV10 direct gap: 1.052 eV, spread 0.040 (1.040)
gap in the hybrid: 1.555 eV, spread 0.040 (1.543)
mean inverse hole mass: 1.83 per electron mass, spread 0.17 (1.78)
mean inverse electron mass: 3.76 per electron mass, spread 0.10 (3.75)

Polymorph F2 at 900 K: F2-5 47%, F2-18 40%, F2-38 7.7%, F2-1 4.7%. That is 2.5 effective orderings, and DFT moved 10% of the weight.
volume: 30.68 Å³/atom, spread 0.03 (30.67)
r²SCAN+rVV10 gap: 1.045 eV, spread 0.046 (1.033)
r²SCAN+rVV10 direct gap: 1.045 eV, spread 0.046 (1.033)
gap in the hybrid: 1.547 eV, spread 0.045 (1.535)
mean inverse hole mass: 1.80 per electron mass, spread 0.18 (1.76)
mean inverse electron mass: 3.76 per electron mass, spread 0.10 (3.75)

Polymorph F2 at 1050 K: F2-18 43%, F2-5 42%, F2-38 11%, F2-1 3.6%. That is 2.6 effective orderings, and DFT moved 8.9% of the weight.
volume: 30.68 Å³/atom, spread 0.03 (30.67)
r²SCAN+rVV10 gap: 1.038 eV, spread 0.050 (1.026)
r²SCAN+rVV10 direct gap: 1.038 eV, spread 0.050 (1.026)
gap in the hybrid: 1.541 eV, spread 0.050 (1.529)
mean inverse hole mass: 1.78 per electron mass, spread 0.18 (1.74)
mean inverse electron mass: 3.75 per electron mass, spread 0.11 (3.75)

Polymorph F2 at 1200 K: F2-18 45%, F2-5 39%, F2-38 14%, F2-1 2.9%. That is 2.7 effective orderings, and DFT moved 7.8% of the weight.
volume: 30.67 Å³/atom, spread 0.03 (30.67)
r²SCAN+rVV10 gap: 1.032 eV, spread 0.054 (1.021)
r²SCAN+rVV10 direct gap: 1.032 eV, spread 0.054 (1.021)
gap in the hybrid: 1.535 eV, spread 0.054 (1.523)
mean inverse hole mass: 1.75 per electron mass, spread 0.18 (1.72)
mean inverse electron mass: 3.75 per electron mass, spread 0.11 (3.75)

Polymorph F2 at 1500 K: F2-18 45%, F2-5 32%, F2-38 21%, F2-1 2.0%. That is 2.9 effective orderings, and DFT moved 6.4% of the weight.
volume: 30.67 Å³/atom, spread 0.03 (30.66)
r²SCAN+rVV10 gap: 1.020 eV, spread 0.060 (1.009)
r²SCAN+rVV10 direct gap: 1.020 eV, spread 0.060 (1.009)
gap in the hybrid: 1.522 eV, spread 0.061 (1.512)
mean inverse hole mass: 1.72 per electron mass, spread 0.19 (1.69)
mean inverse electron mass: 3.76 per electron mass, spread 0.11 (3.76)

Polymorph F2 at 1800 K: F2-18 42%, F2-38 30%, F2-5 27%, F2-1 1.5%. That is 3.0 effective orderings, and DFT moved 6.3% of the weight.
volume: 30.66 Å³/atom, spread 0.03 (30.66)
r²SCAN+rVV10 gap: 1.007 eV, spread 0.065 (0.998)
r²SCAN+rVV10 direct gap: 1.007 eV, spread 0.065 (0.998)
gap in the hybrid: 1.510 eV, spread 0.066 (1.500)
mean inverse hole mass: 1.68 per electron mass, spread 0.19 (1.65)
mean inverse electron mass: 3.77 per electron mass, spread 0.11 (3.77)

Polymorph F3 at 100 K: F3-1 100%. That is 1.0 effective orderings, and the weights are the potential's.
volume: 30.53 Å³/atom, spread 0.00 (30.53)
r²SCAN+rVV10 gap: 1.198 eV
r²SCAN+rVV10 direct gap: 1.206 eV
gap in the hybrid: 1.702 eV
mean inverse hole mass: 1.46 per electron mass, spread 0.00 (1.46)
mean inverse electron mass: 3.63 per electron mass, spread 0.00 (3.63)

Polymorph F3 at 200 K: F3-1 100%. That is 1.0 effective orderings, and DFT moved 0.2% of the weight.
volume: 30.53 Å³/atom, spread 0.01 (30.53)
r²SCAN+rVV10 gap: 1.198 eV, spread 0.000 (1.198)
r²SCAN+rVV10 direct gap: 1.206 eV, spread 0.000 (1.206)
gap in the hybrid: 1.702 eV, spread 0.000 (1.702)
mean inverse hole mass: 1.46 per electron mass, spread 0.03 (1.46)
mean inverse electron mass: 3.62 per electron mass, spread 0.02 (3.62)

Polymorph F3 at 300 K: F3-1 97%, F3-2 2.7%. That is 1.1 effective orderings, and DFT moved 1.9% of the weight.
volume: 30.52 Å³/atom, spread 0.02 (30.52)
r²SCAN+rVV10 gap: 1.198 eV, spread 0.001 (1.198)
r²SCAN+rVV10 direct gap: 1.206 eV, spread 0.001 (1.206)
gap in the hybrid: 1.702 eV, spread 0.002 (1.702)
mean inverse hole mass: 1.45 per electron mass, spread 0.11 (1.43)
mean inverse electron mass: 3.61 per electron mass, spread 0.08 (3.60)

Polymorph F3 at 450 K: F3-1 78%, F3-2 14%, F3-4 7.3%. That is 1.6 effective orderings, and DFT moved 5.9% of the weight.
volume: 30.51 Å³/atom, spread 0.05 (30.50)
r²SCAN+rVV10 gap: 1.199 eV, spread 0.006 (1.199)
r²SCAN+rVV10 direct gap: 1.206 eV, spread 0.005 (1.205)
gap in the hybrid: 1.704 eV, spread 0.006 (1.703)
mean inverse hole mass: 1.35 per electron mass, spread 0.24 (1.32)
mean inverse electron mass: 3.56 per electron mass, spread 0.17 (3.53)

Polymorph F3 at 600 K: F3-1 53%, F3-2 25%, F3-4 20%, F3-18 1.6%. That is 2.6 effective orderings, and DFT moved 10% of the weight.
volume: 30.49 Å³/atom, spread 0.07 (30.48)
r²SCAN+rVV10 gap: 1.201 eV, spread 0.013 (1.198)
r²SCAN+rVV10 direct gap: 1.205 eV, spread 0.013 (1.203)
gap in the hybrid: 1.705 eV, spread 0.014 (1.703)
mean inverse hole mass: 1.23 per electron mass, spread 0.28 (1.20)
mean inverse electron mass: 3.51 per electron mass, spread 0.21 (3.46)

Polymorph F3 at 750 K: F3-1 35%, F3-4 31%, F3-2 29%, F3-18 5.2%. That is 3.3 effective orderings, and DFT moved 12% of the weight.
volume: 30.48 Å³/atom, spread 0.07 (30.47)
r²SCAN+rVV10 gap: 1.200 eV, spread 0.021 (1.196)
r²SCAN+rVV10 direct gap: 1.202 eV, spread 0.022 (1.199)
gap in the hybrid: 1.704 eV, spread 0.023 (1.700)
mean inverse hole mass: 1.15 per electron mass, spread 0.29 (1.11)
mean inverse electron mass: 3.47 per electron mass, spread 0.24 (3.42)

Polymorph F3 at 900 K: F3-4 37%, F3-2 29%, F3-1 24%, F3-18 11%. That is 3.5 effective orderings, and DFT moved 12% of the weight.
volume: 30.48 Å³/atom, spread 0.07 (30.47)
r²SCAN+rVV10 gap: 1.196 eV, spread 0.029 (1.190)
r²SCAN+rVV10 direct gap: 1.198 eV, spread 0.030 (1.192)
gap in the hybrid: 1.700 eV, spread 0.031 (1.694)
mean inverse hole mass: 1.09 per electron mass, spread 0.28 (1.04)
mean inverse electron mass: 3.45 per electron mass, spread 0.25 (3.39)

Polymorph F3 at 1050 K: F3-4 40%, F3-2 27%, F3-1 17%, F3-18 17%. That is 3.5 effective orderings, and DFT moved 12% of the weight.
volume: 30.48 Å³/atom, spread 0.07 (30.47)
r²SCAN+rVV10 gap: 1.191 eV, spread 0.036 (1.184)
r²SCAN+rVV10 direct gap: 1.192 eV, spread 0.036 (1.186)
gap in the hybrid: 1.694 eV, spread 0.038 (1.687)
mean inverse hole mass: 1.05 per electron mass, spread 0.28 (1.00)
mean inverse electron mass: 3.42 per electron mass, spread 0.26 (3.36)

Polymorph F3 at 1200 K: F3-4 40%, F3-2 24%, F3-18 24%, F3-1 12%. That is 3.5 effective orderings, and DFT moved 11% of the weight.
volume: 30.48 Å³/atom, spread 0.06 (30.47)
r²SCAN+rVV10 gap: 1.185 eV, spread 0.041 (1.178)
r²SCAN+rVV10 direct gap: 1.186 eV, spread 0.041 (1.179)
gap in the hybrid: 1.688 eV, spread 0.043 (1.680)
mean inverse hole mass: 1.01 per electron mass, spread 0.28 (0.96)
mean inverse electron mass: 3.40 per electron mass, spread 0.27 (3.34)

Polymorph F3 at 1500 K: F3-18 37%, F3-4 36%, F3-2 19%, F3-1 7.4%. That is 3.2 effective orderings, and DFT moved 9.0% of the weight.
volume: 30.48 Å³/atom, spread 0.06 (30.47)
r²SCAN+rVV10 gap: 1.173 eV, spread 0.046 (1.165)
r²SCAN+rVV10 direct gap: 1.174 eV, spread 0.047 (1.166)
gap in the hybrid: 1.675 eV, spread 0.050 (1.667)
mean inverse hole mass: 0.94 per electron mass, spread 0.28 (0.90)
mean inverse electron mass: 3.35 per electron mass, spread 0.27 (3.30)

Polymorph F3 at 1800 K: F3-18 50%, F3-4 31%, F3-2 15%, F3-1 4.7%. That is 2.7 effective orderings, and DFT moved 7.2% of the weight.
volume: 30.48 Å³/atom, spread 0.05 (30.48)
r²SCAN+rVV10 gap: 1.161 eV, spread 0.048 (1.155)
r²SCAN+rVV10 direct gap: 1.162 eV, spread 0.049 (1.155)
gap in the hybrid: 1.662 eV, spread 0.052 (1.655)
mean inverse hole mass: 0.89 per electron mass, spread 0.27 (0.85)
mean inverse electron mass: 3.30 per electron mass, spread 0.27 (3.26)

Polymorph S49, which is taken as one ordered structure:
volume: 30.68 Å³/atom
r²SCAN+rVV10 gap: 1.209 eV
r²SCAN+rVV10 direct gap: 1.209 eV
gap in the hybrid: 1.718 eV
mean inverse hole mass: 1.05 per electron mass
mean inverse electron mass: 3.57 per electron mass

Polymorph S53, which is taken as one ordered structure:
volume: 30.87 Å³/atom
r²SCAN+rVV10 gap: 1.080 eV
r²SCAN+rVV10 direct gap: 1.128 eV
gap in the hybrid: 1.597 eV
mean inverse hole mass: 1.92 per electron mass
mean inverse electron mass: 3.80 per electron mass

Polymorph S168, which is taken as one ordered structure:
volume: 30.44 Å³/atom
r²SCAN+rVV10 gap: 0.837 eV
r²SCAN+rVV10 direct gap: 0.989 eV
gap in the hybrid: 1.282 eV
mean inverse hole mass: 1.47 per electron mass
mean inverse electron mass: 2.07 per electron mass

Polymorph S57, which is taken as one ordered structure:
volume: 30.57 Å³/atom
r²SCAN+rVV10 gap: 1.219 eV
r²SCAN+rVV10 direct gap: 1.219 eV
gap in the hybrid: 1.710 eV
mean inverse hole mass: 0.49 per electron mass
mean inverse electron mass: -0.40 per electron mass (negative, so the band's curvature isn't resolved)

Polymorph S58, which is taken as one ordered structure:
volume: 30.51 Å³/atom
r²SCAN+rVV10 gap: 1.016 eV
r²SCAN+rVV10 direct gap: 1.016 eV
gap in the hybrid: 1.528 eV
mean inverse hole mass: 1.35 per electron mass
mean inverse electron mass: 1.18 per electron mass

Polymorph S63, which is taken as one ordered structure:
volume: 31.05 Å³/atom
r²SCAN+rVV10 gap: 1.154 eV
r²SCAN+rVV10 direct gap: 1.154 eV
gap in the hybrid: 1.651 eV
mean inverse hole mass: 1.91 per electron mass
mean inverse electron mass: 3.74 per electron mass

Polymorph S306, which is taken as one ordered structure:
volume: 30.43 Å³/atom
r²SCAN+rVV10 gap: 0.918 eV
r²SCAN+rVV10 direct gap: 1.296 eV
gap in the hybrid: 1.415 eV
mean inverse hole mass: 0.99 per electron mass
mean inverse electron mass: 3.39 per electron mass

Polymorph S506, which is taken as one ordered structure:
volume: 30.35 Å³/atom
r²SCAN+rVV10 gap: 1.055 eV
r²SCAN+rVV10 direct gap: 1.122 eV
gap in the hybrid: 1.544 eV
mean inverse hole mass: 1.20 per electron mass
mean inverse electron mass: 2.58 per electron mass

Polymorph S251, which is taken as one ordered structure:
volume: 30.40 Å³/atom
r²SCAN+rVV10 gap: 1.123 eV
r²SCAN+rVV10 direct gap: 1.123 eV
gap in the hybrid: 1.647 eV
mean inverse hole mass: 1.28 per electron mass
mean inverse electron mass: 4.80 per electron mass

The average r²SCAN+rVV10 gap of polymorph F1 at 300 K, as each ordering's share times its value:
F1-1: 0.8366 × 0.992 = 0.8295
F1-3: 0.1565 × 1.081 = 0.1692
F1-13: 0.0069 × 1.072 = 0.0073
The sum is 1.0061 over shares of 1.0000, which gives 1.006 eV.

The average r²SCAN+rVV10 gap of polymorph F1 at 900 K, as each ordering's share times its value:
F1-3: 0.4142 × 1.081 = 0.4479
F1-13: 0.4003 × 1.072 = 0.4290
F1-1: 0.1610 × 0.992 = 0.1596
F1-39: 0.0245 × 1.050 = 0.0257
The sum is 1.0622 over shares of 1.0000, which gives 1.062 eV.

The average r²SCAN+rVV10 gap of polymorph F2 at 300 K, as each ordering's share times its value:
F2-5: 0.5206 × 1.077 = 0.5609
F2-1: 0.4367 × 1.093 = 0.4772
F2-18: 0.0424 × 1.026 = 0.0435
The sum is 1.0816 over shares of 0.9997, which gives 1.082 eV.

The average r²SCAN+rVV10 gap of polymorph F2 at 900 K, as each ordering's share times its value:
F2-5: 0.4724 × 1.077 = 0.5090
F2-18: 0.4037 × 1.026 = 0.4142
F2-38: 0.0770 × 0.913 = 0.0703
F2-1: 0.0469 × 1.093 = 0.0513
The sum is 1.0448 over shares of 1.0000, which gives 1.045 eV.

The average r²SCAN+rVV10 gap of polymorph F3 at 300 K, as each ordering's share times its value:
F3-1: 0.9671 × 1.198 = 1.1584
F3-2: 0.0270 × 1.202 = 0.0324
F3-4: 0.0059 × 1.214 = 0.0072
The sum is 1.1980 over shares of 1.0000, which gives 1.198 eV.

The average r²SCAN+rVV10 gap of polymorph F3 at 900 K, as each ordering's share times its value:
F3-4: 0.3702 × 1.214 = 0.4494
F3-2: 0.2871 × 1.202 = 0.3450
F3-1: 0.2375 × 1.198 = 0.2845
F3-18: 0.1053 × 1.113 = 0.1172
The sum is 1.1961 over shares of 1.0001, which gives 1.196 eV.

The mean density of states of polymorph F1 at 300 K, per eV and atom, every 0.2 eV from -8 eV, with each ordering's valence top or Fermi level at 0:
0.00 0.00 0.08 0.48 0.38 0.21 0.20 0.15 0.17 0.19 0.12 0.02 0.05 0.17 0.26 0.30 0.37 0.09 0.14 0.30 0.25 0.23 0.30 0.22 0.55 0.64 0.41 0.67 0.73 0.65 0.69 0.90 0.86 0.72 0.62 0.58 0.56 0.23 0.24 0.20 0.04 0.00 0.00 0.00 0.00 0.02 0.04 0.20 0.30 0.48 0.62 0.65 0.63 0.67 0.65 0.61 0.83 0.88 0.78 0.78 0.79 0.74 0.70

The mean density of states of polymorph F1 at 900 K, per eV and atom, every 0.2 eV from -8 eV, with each ordering's valence top or Fermi level at 0:
0.00 0.00 0.11 0.44 0.36 0.20 0.22 0.16 0.16 0.27 0.07 0.00 0.03 0.17 0.27 0.30 0.37 0.12 0.13 0.30 0.23 0.23 0.32 0.26 0.53 0.64 0.43 0.61 0.71 0.71 0.69 0.86 0.84 0.72 0.66 0.59 0.50 0.28 0.24 0.21 0.04 0.00 0.00 0.00 0.00 0.02 0.04 0.17 0.31 0.48 0.57 0.62 0.69 0.68 0.64 0.72 0.82 0.86 0.76 0.76 0.78 0.75 0.70

The mean density of states of polymorph F2 at 300 K, per eV and atom, every 0.2 eV from -8 eV, with each ordering's valence top or Fermi level at 0:
0.00 0.00 0.11 0.54 0.38 0.16 0.20 0.16 0.22 0.16 0.06 0.02 0.04 0.16 0.33 0.33 0.26 0.13 0.15 0.29 0.28 0.22 0.31 0.29 0.68 0.58 0.45 0.56 0.83 0.64 0.69 0.89 0.73 0.72 0.61 0.62 0.55 0.24 0.27 0.10 0.03 0.00 0.00 0.00 0.00 0.01 0.04 0.15 0.45 0.56 0.57 0.61 0.74 0.71 0.67 0.78 0.82 0.82 0.73 0.79 0.79 0.73

The mean density of states of polymorph F2 at 900 K, per eV and atom, every 0.2 eV from -8 eV, with each ordering's valence top or Fermi level at 0:
0.00 0.00 0.11 0.47 0.39 0.20 0.20 0.19 0.22 0.18 0.03 0.00 0.02 0.16 0.30 0.33 0.31 0.14 0.18 0.25 0.21 0.24 0.33 0.35 0.63 0.60 0.45 0.56 0.76 0.72 0.71 0.80 0.75 0.74 0.68 0.58 0.52 0.25 0.28 0.11 0.03 0.00 0.00 0.00 0.00 0.02 0.06 0.16 0.42 0.56 0.55 0.65 0.72 0.69 0.73 0.80 0.80 0.78 0.75 0.78 0.76 0.68

The mean density of states of polymorph F3 at 300 K, per eV and atom, every 0.2 eV from -8 eV, with each ordering's valence top or Fermi level at 0:
0.00 0.00 0.00 0.16 0.53 0.40 0.09 0.24 0.13 0.19 0.14 0.11 0.01 0.10 0.22 0.24 0.30 0.37 0.12 0.30 0.14 0.28 0.21 0.34 0.51 0.62 0.34 0.42 0.76 0.80 0.70 0.66 0.70 0.88 0.76 0.74 0.47 0.46 0.34 0.17 0.06 0.00 0.00 0.00 0.00 0.00 0.02 0.09 0.30 0.58 0.61 0.45 0.64 0.57 0.75 0.67 0.63 0.81 0.82 0.67 0.70 0.77 0.86

The mean density of states of polymorph F3 at 900 K, per eV and atom, every 0.2 eV from -8 eV, with each ordering's valence top or Fermi level at 0:
0.00 0.00 0.00 0.12 0.50 0.42 0.14 0.20 0.21 0.21 0.14 0.05 0.00 0.05 0.20 0.25 0.33 0.37 0.18 0.27 0.16 0.25 0.21 0.31 0.47 0.61 0.42 0.46 0.68 0.76 0.71 0.69 0.71 0.88 0.79 0.70 0.47 0.46 0.36 0.19 0.06 0.00 0.00 0.00 0.00 0.00 0.03 0.09 0.29 0.54 0.59 0.51 0.63 0.60 0.70 0.65 0.65 0.80 0.77 0.75 0.72 0.80 0.76

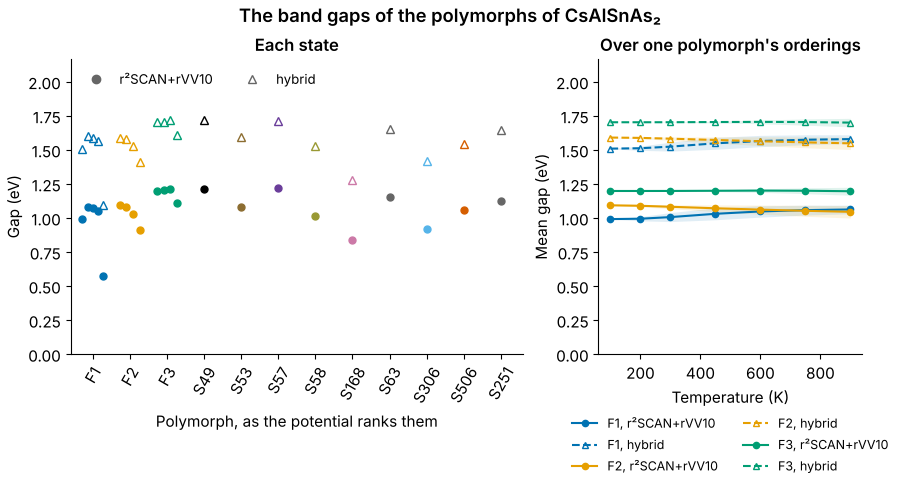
Left, the gaps of each polymorph's states that have DFT, with the hybrid's as triangles; in r²SCAN+rVV10 F1 has 0.58 to 1.08 eV, counting the cell that began quasirandom. Right, each polymorph with shared sites averaged over its own static orderings alone, with their spread shaded. In r²SCAN+rVV10 F1 has 1.01 eV at 300 K and 1.06 at 900 K; F2 has 1.08 eV at 300 K and 1.04 at 900 K; F3 has 1.20 eV at 300 K and 1.20 at 900 K.

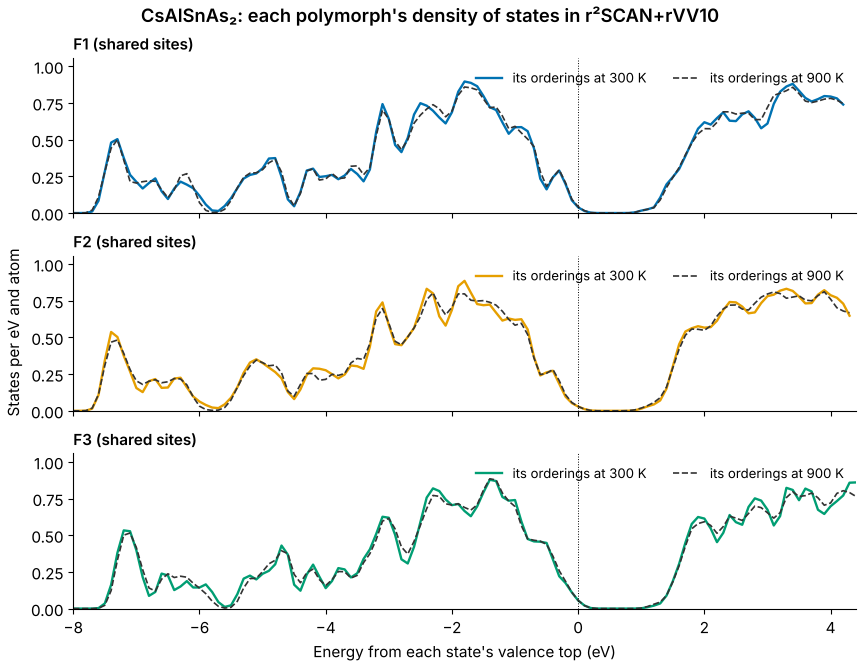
The density of states of F1, F2 and F3, the lowest 3 polymorphs in the potential at 300 K that have DFT. F1, F2 and F3 are each averaged over its own static orderings, as weighted at 300 and 900 K. Each state's valence top is put at 0, and each is smeared by 0.1 eV.
